# Thermoelectric transport: K2Ca2Ge3F18, polymorph S17

The bands are VASP's, in r²SCAN, with a Hubbard U where the polymorph has one.

The nominal charges in K2Ca2Ge3F18 are K +1, Ca +2, Ge +4 and F -1.

## Thermoelectric transport in K2Ca2Ge3F18 (S17)

The values are those of state S17, which stands for the polymorph. The bands, and any rates of scattering, are those of the calculation of the carriers.

### From the bands alone

The Seebeck coefficient S is the mean entropy that a carrier takes with it, over its charge. It depends on how the time between collisions changes with energy, and not on its size, so with few carriers, all of one kind, the bands nearly settle it. Rigid bands are filled to each doping. Two simple models show how much it hangs on the scattering: one time for all carriers, and a rate in proportion to the density of states, as sound waves give. σ/τ is the conductivity for each second of that one time. A mean S is tr(σS)/tr σ, in which each direction counts by its conductivity, so off-diagonal terms can put it outside the three entries shown. The second model's rate can turn the sign of S, which is that model's doing and no prediction. Where heat excites about as many carriers as the doping gives, electrons and holes cancel in S, which then hangs on the gap and on the ratio of their times.

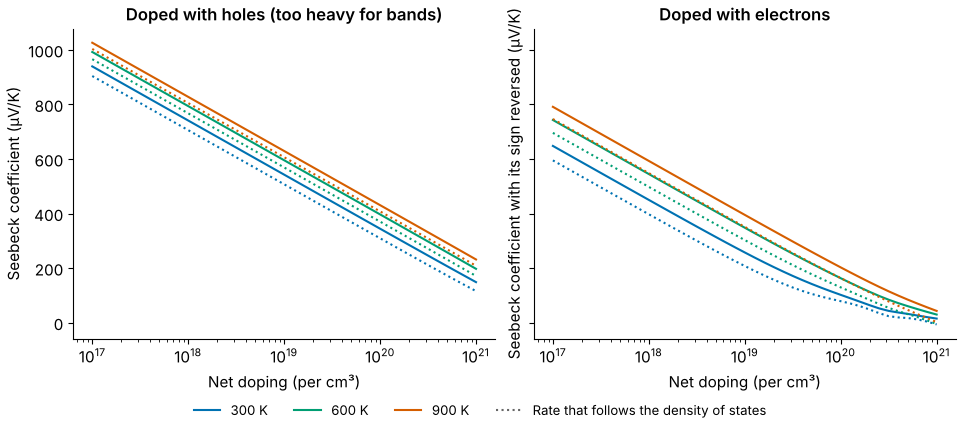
The Seebeck coefficient of K2Ca2Ge3F18 (S17) from its bands alone, for grains side by side. Solid lines give every carrier the same time between collisions, and dotted ones a rate of scattering in proportion to the density of states. Where the carriers are too heavy for bands, the values are only formal.

With holes, which are too heavy for band transport, so that these are formal values, BoltzTraP2's sums give the following, with S in μV/K:

| T (K) | Net doping per cm³ | Fermi level into the band (eV) | S xx | S yy | S zz | Mean S | Mean S in the second model | σ/τ (S/(m s)) |
| --- | --- | --- | --- | --- | --- | --- | --- | --- |
| 300 | 10¹⁷ | −0.233 | +935 | +978 | +940 | +939 | +904 | 3.45×10¹⁴ |
| 300 | 3×10¹⁷ | −0.205 | +841 | +884 | +846 | +845 | +809 | 1.04×10¹⁵ |
| 300 | 10¹⁸ | −0.173 | +737 | +780 | +742 | +741 | +706 | 3.45×10¹⁵ |
| 300 | 3×10¹⁸ | −0.145 | +642 | +685 | +647 | +646 | +611 | 1.04×10¹⁶ |
| 300 | 10¹⁹ | −0.114 | +539 | +582 | +543 | +543 | +507 | 3.45×10¹⁶ |
| 300 | 3×10¹⁹ | −0.085 | +444 | +487 | +449 | +448 | +413 | 1.03×10¹⁷ |
| 300 | 10²⁰ | −0.053 | +342 | +385 | +345 | +344 | +309 | 3.40×10¹⁷ |
| 300 | 3×10²⁰ | −0.022 | +251 | +295 | +250 | +250 | +216 | 9.93×10¹⁷ |
| 300 | 10²¹ | +0.017 | +166 | +208 | +146 | +149 | +116 | 2.99×10¹⁸ |
| 600 | 10¹⁷ | −0.520 | +1034 | +1084 | +981 | +992 | +966 | 1.92×10¹⁴ |
| 600 | 3×10¹⁷ | −0.464 | +939 | +990 | +887 | +898 | +871 | 5.77×10¹⁴ |
| 600 | 10¹⁸ | −0.401 | +835 | +886 | +783 | +794 | +767 | 1.92×10¹⁵ |
| 600 | 3×10¹⁸ | −0.345 | +741 | +791 | +688 | +699 | +673 | 5.77×10¹⁵ |
| 600 | 10¹⁹ | −0.282 | +637 | +688 | +585 | +595 | +569 | 1.92×10¹⁶ |
| 600 | 3×10¹⁹ | −0.225 | +542 | +593 | +490 | +501 | +474 | 5.75×10¹⁶ |
| 600 | 10²⁰ | −0.163 | +439 | +490 | +386 | +397 | +370 | 1.90×10¹⁷ |
| 600 | 3×10²⁰ | −0.104 | +346 | +396 | +290 | +302 | +276 | 5.57×10¹⁷ |
| 600 | 10²¹ | −0.037 | +246 | +294 | +184 | +197 | +171 | 1.71×10¹⁸ |
| 900 | 10¹⁷ | −0.829 | +1074 | +1109 | +1010 | +1026 | +1003 | 1.17×10¹⁴ |
| 900 | 3×10¹⁷ | −0.744 | +979 | +1014 | +915 | +931 | +909 | 3.52×10¹⁴ |
| 900 | 10¹⁸ | −0.651 | +875 | +910 | +811 | +828 | +805 | 1.17×10¹⁵ |
| 900 | 3×10¹⁸ | −0.565 | +780 | +816 | +717 | +733 | +710 | 3.52×10¹⁵ |
| 900 | 10¹⁹ | −0.472 | +677 | +712 | +613 | +629 | +606 | 1.17×10¹⁶ |
| 900 | 3×10¹⁹ | −0.387 | +582 | +617 | +518 | +535 | +512 | 3.51×10¹⁶ |
| 900 | 10²⁰ | −0.293 | +478 | +513 | +414 | +431 | +408 | 1.16×10¹⁷ |
| 900 | 3×10²⁰ | −0.206 | +384 | +419 | +319 | +336 | +313 | 3.43×10¹⁷ |
| 900 | 10²¹ | −0.109 | +281 | +314 | +213 | +232 | +208 | 1.07×10¹⁸ |

With four different tenths of the k-points left out of the fit, the mean S at 300 K and 10¹⁹ holes per cm³ is +542.5, +542.5, +542.6 and +542.7.

With electrons, BoltzTraP2's sums give the following, with S in μV/K:

| T (K) | Net doping per cm³ | Fermi level into the band (eV) | S xx | S yy | S zz | Mean S | Mean S in the second model | σ/τ (S/(m s)) |
| --- | --- | --- | --- | --- | --- | --- | --- | --- |
| 300 | 10¹⁷ | −0.131 | −650 | −655 | −638 | −648 | −595 | 3.99×10¹⁵ |
| 300 | 3×10¹⁷ | −0.103 | −556 | −561 | −543 | −553 | −500 | 1.20×10¹⁶ |
| 300 | 10¹⁸ | −0.071 | −452 | −457 | −440 | −450 | −397 | 3.99×10¹⁶ |
| 300 | 3×10¹⁸ | −0.042 | −359 | −364 | −347 | −357 | −305 | 1.19×10¹⁷ |
| 300 | 10¹⁹ | −0.006 | −258 | −266 | −247 | −257 | −208 | 3.96×10¹⁷ |
| 300 | 3×10¹⁹ | +0.033 | −173 | −186 | −166 | −175 | −132 | 1.17×10¹⁸ |
| 300 | 10²⁰ | +0.100 | −93 | −112 | −101 | −102 | −79 | 3.92×10¹⁸ |
| 300 | 3×10²⁰ | +0.219 | −42 | −39 | −54 | −45 | −26 | 1.23×10¹⁹ |
| 300 | 10²¹ | +0.477 | −21 | −17 | −6 | −15 | +7 | 3.31×10¹⁹ |
| 600 | 10¹⁷ | −0.316 | −735 | −752 | −742 | −743 | −696 | 3.96×10¹⁵ |
| 600 | 3×10¹⁷ | −0.259 | −641 | −657 | −647 | −648 | −601 | 1.19×10¹⁶ |
| 600 | 10¹⁸ | −0.197 | −537 | −553 | −544 | −545 | −498 | 3.96×10¹⁶ |
| 600 | 3×10¹⁸ | −0.139 | −443 | −459 | −450 | −450 | −404 | 1.19×10¹⁷ |
| 600 | 10¹⁹ | −0.074 | −340 | −356 | −348 | −348 | −303 | 3.96×10¹⁷ |
| 600 | 3×10¹⁹ | −0.009 | −248 | −264 | −258 | −257 | −215 | 1.19×10¹⁸ |
| 600 | 10²⁰ | +0.080 | −154 | −166 | −169 | −163 | −129 | 3.99×10¹⁸ |
| 600 | 3×10²⁰ | +0.210 | −84 | −83 | −95 | −87 | −57 | 1.19×10¹⁹ |
| 600 | 10²¹ | +0.467 | −43 | −31 | −14 | −30 | +5 | 3.18×10¹⁹ |
| 900 | 10¹⁷ | −0.522 | −785 | −794 | −795 | −791 | −746 | 3.93×10¹⁵ |
| 900 | 3×10¹⁷ | −0.436 | −690 | −700 | −700 | −697 | −652 | 1.18×10¹⁶ |
| 900 | 10¹⁸ | −0.343 | −586 | −596 | −596 | −593 | −548 | 3.93×10¹⁶ |
| 900 | 3×10¹⁸ | −0.257 | −492 | −501 | −502 | −498 | −454 | 1.18×10¹⁷ |
| 900 | 10¹⁹ | −0.161 | −389 | −398 | −399 | −395 | −351 | 3.92×10¹⁷ |
| 900 | 3×10¹⁹ | −0.070 | −296 | −304 | −306 | −302 | −259 | 1.18×10¹⁸ |
| 900 | 10²⁰ | +0.046 | −198 | −202 | −208 | −203 | −163 | 3.91×10¹⁸ |
| 900 | 3×10²⁰ | +0.192 | −120 | −115 | −121 | −119 | −81 | 1.14×10¹⁹ |
| 900 | 10²¹ | +0.453 | −62 | −41 | −23 | −43 | −2 | 2.99×10¹⁹ |

With four different tenths of the k-points left out of the fit, the mean S at 300 K and 10¹⁹ electrons per cm³ is −256.8, −271.1, −265.9 and −256.2.

### Limits

The error bar on a Seebeck coefficient from the bands alone is its largest change when a tenth of the k-points is left out of the fit. That covers the sampling alone, and not the functional or the model. Two of the holes' bands meet within 0.1 eV of the edge. The series rounds such a crossing, which can move the mass by more than its error bar. No power factor is given for holes. The holes' conductivity mass is over 3 electron masses, so they would go only about an atomic spacing between collisions, and band transport doesn't describe them. No power factor is given for electrons. It would need the static permittivity and the elastic constants of this cell from DFT. The holes are so heavy that they may hop, and the Seebeck coefficient of a band then doesn't apply. The bands are taken as rigid, and as they are at 0 K. Whether the crystal can be doped so far, or survives these temperatures, isn't decided here.
